# Thermal conductivity of the lattice: Si3SnHgSe9, polymorph S58

The DFT runs are in VASP (r²SCAN+rVV10).

The nominal charges in Si3SnHgSe9 are Si +4, Sn +4, Hg +2 and Se -2.

The phonons here are calculated in the learned interatomic potential that was used for the structure search.

Phonons carry heat in two ways. Each mode travels as a particle until it is scattered, which gives κ = Σ c·v·v·τ/V from its heat capacity c, group velocity v and lifetime τ. Where branches lie closer together than their widths, heat also passes between them like a wave. That second part, the coherence, comes from the terms of the Green–Kubo formula that join two different branches at one wave vector, each weighted by a Lorentzian of their difference in frequency with the sum of their widths. It is negligible in simple crystals, but its share grows with temperature, and it can dominate in large or soft cells. Both need the modes' widths, and so the cubic part of the energy.

## Polymorph S58

The structure (28 atoms in the primitive cell) is at rest in the potential, and its harmonic constants come from a supercell of 1624 atoms.

### How anharmonic it is

Six supercells were drawn at each temperature from the harmonic phonons' own distribution of displacements, with zero-point motion and without modes under 0.3 THz. The measure is the rms of the force that the harmonic constants miss, over the rms of the whole force. The test's supercell is smaller than the phonons', and has harmonic constants of its own. Perturbation theory is taken here to be rough where that passes 0.4.

| T (K) | All atoms | Si | Se | Sn | Hg |
| --- | --- | --- | --- | --- | --- |
| 100 | 0.153 | 0.144 | 0.158 | 0.135 | 0.225 |
| 300 | 0.235 | 0.212 | 0.236 | 0.208 | 0.439 |
| 600 | 0.329 | 0.284 | 0.325 | 0.294 | 0.556 |

### Third-order force constants

Each atom of the primitive cell was moved by ±0.03 Å along each axis, together with each atom within 6.54 Å of it, in a supercell of 196 atoms. That took 41,112 supercells. From the force F on a third atom, Φ = −[F(+,+) − F(+,−) − F(−,+) + F(−,−)]/(4h²), where h is the step. The constants were kept for the 22,030 ordered sets of three atoms, the first in the primitive cell, that all lie within that range of one another. They should not depend on the order of the three, and averaging over the orders changed them by 0.61%. They should also sum to zero over any one atom, since moving the whole crystal costs nothing. The cut-off breaks that rule slightly, and restoring it changed them by 1.44%.

### Widths

A mode decays into two others, or merges with one, at a rate given by the golden rule, and its width is that rate over 2π. The sum runs over a mesh of 216 wave vectors, of which 109 are distinct, with tetrahedra for the conservation of energy. Natural isotopes add a width that doesn't depend on temperature. Widths here are full widths in THz, and a lifetime is τ = 1/(2π × width). These are the optical modes at Γ. The rule fails for a mode that is wider than its frequency, and overstates the isotopes' width in a flat branch. No separate long-range electric term is added to the phonons, so the splitting of longitudinal from transverse optical modes is missing at Γ and rough near it.

| Mode | THz | Width at 100 K | 300 K | 600 K | From isotopes | Lifetime at 300 K (ps) |
| --- | --- | --- | --- | --- | --- | --- |
| 4 | 0.57 | 0.0088 | 0.0277 | 0.0556 | 0.0000 | 5.75 |
| 5 | 0.61 | 0.0065 | 0.0201 | 0.0404 | 0.0000 | 7.90 |
| 6 | 0.69 | 0.0344 | 0.1050 | 0.2105 | 0.0000 | 1.51 |
| 7 | 0.74 | 0.0076 | 0.0235 | 0.0472 | 0.0000 | 6.77 |
| 8 | 0.84 | 0.0206 | 0.0636 | 0.1277 | 0.0001 | 2.50 |
| 9 | 0.89 | 0.0209 | 0.0671 | 0.1353 | 0.0001 | 2.37 |
| 10 | 1.10 | 0.0065 | 0.0204 | 0.0410 | 0.0001 | 7.77 |
| 11 | 1.14 | 0.1030 | 0.3112 | 0.6230 | 0.0002 | 0.511 |
| 12 | 1.21 | 0.0204 | 0.0622 | 0.1246 | 0.0002 | 2.55 |
| 13 | 1.26 | 0.0199 | 0.0612 | 0.1228 | 0.0002 | 2.59 |
| 14 | 1.35 | 0.0202 | 0.0635 | 0.1276 | 0.0003 | 2.49 |
| 15 | 1.46 | 0.0320 | 0.0987 | 0.1983 | 0.0005 | 1.60 |
| 16 | 1.51 | 0.0494 | 0.1502 | 0.3011 | 0.0008 | 1.05 |
| 17 | 1.67 | 0.0148 | 0.0461 | 0.0928 | 0.0006 | 3.40 |
| 18 | 1.70 | 0.0126 | 0.0395 | 0.0795 | 0.0014 | 3.90 |
| 19 | 1.77 | 0.0092 | 0.0291 | 0.0587 | 0.0019 | 5.13 |
| 20 | 2.03 | 0.0217 | 0.0672 | 0.1350 | 0.0013 | 2.32 |
| 21 | 2.08 | 0.0206 | 0.0638 | 0.1280 | 0.0018 | 2.43 |
| 22 | 2.13 | 0.0392 | 0.1209 | 0.2427 | 0.0007 | 1.31 |
| 23 | 2.24 | 0.0148 | 0.0456 | 0.0914 | 0.0031 | 3.27 |
| 24 | 2.30 | 0.0173 | 0.0534 | 0.1071 | 0.0015 | 2.90 |
| 25 | 2.33 | 0.0173 | 0.0532 | 0.1067 | 0.0026 | 2.85 |
| 26 | 2.43 | 0.0210 | 0.0646 | 0.1295 | 0.0027 | 2.37 |
| 27 | 2.47 | 0.0165 | 0.0509 | 0.1022 | 0.0015 | 3.03 |
| 28 | 2.63 | 0.0367 | 0.1153 | 0.2320 | 0.0029 | 1.35 |
| 29 | 2.80 | 0.0348 | 0.1081 | 0.2173 | 0.0021 | 1.44 |
| 30 | 2.84 | 0.0316 | 0.0981 | 0.1969 | 0.0065 | 1.52 |
| 31 | 2.86 | 0.0281 | 0.0870 | 0.1749 | 0.0023 | 1.78 |
| 32 | 3.11 | 0.0194 | 0.0596 | 0.1196 | 0.0024 | 2.57 |
| 33 | 3.13 | 0.0234 | 0.0746 | 0.1503 | 0.0034 | 2.04 |
| 34 | 3.16 | 0.0225 | 0.0698 | 0.1403 | 0.0025 | 2.20 |
| 35 | 3.30 | 0.0286 | 0.0881 | 0.1768 | 0.0030 | 1.75 |
| 36 | 3.39 | 0.0194 | 0.0598 | 0.1202 | 0.0096 | 2.29 |
| 37 | 3.53 | 0.0849 | 0.2742 | 0.5550 | 0.0095 | 0.561 |
| 38 | 3.65 | 0.0457 | 0.1371 | 0.2743 | 0.0070 | 1.10 |
| 39 | 3.80 | 0.0574 | 0.1693 | 0.3381 | 0.0105 | 0.885 |
| 40 | 4.02 | 0.0307 | 0.0916 | 0.1834 | 0.0104 | 1.56 |
| 41 | 4.07 | 0.0218 | 0.0655 | 0.1313 | 0.0085 | 2.15 |
| 42 | 4.13 | 0.0466 | 0.1378 | 0.2755 | 0.0119 | 1.06 |
| 43 | 4.15 | 0.0493 | 0.1468 | 0.2936 | 0.0107 | 1.01 |
| 44 | 4.18 | 0.0342 | 0.1022 | 0.2046 | 0.0100 | 1.42 |
| 45 | 4.22 | 0.0231 | 0.0691 | 0.1382 | 0.0055 | 2.13 |
| 46 | 4.33 | 0.0769 | 0.2248 | 0.4486 | 0.0108 | 0.676 |
| 47 | 4.90 | 0.0399 | 0.1194 | 0.2391 | 0.0153 | 1.18 |
| 48 | 5.02 | 0.0357 | 0.1089 | 0.2189 | 0.0144 | 1.29 |
| 49 | 5.54 | 0.0350 | 0.1033 | 0.2068 | 0.0161 | 1.33 |
| 50 | 5.62 | 0.0330 | 0.0966 | 0.1932 | 0.0346 | 1.21 |
| 51 | 5.80 | 0.0145 | 0.0458 | 0.0928 | 0.0417 | 1.82 |
| 52 | 5.88 | 0.0132 | 0.0427 | 0.0868 | 0.0895 | 1.20 |
| 53 | 6.16 | 0.0545 | 0.1570 | 0.3130 | 0.0149 | 0.926 |
| 54 | 6.34 | 0.0949 | 0.2748 | 0.5482 | 0.0210 | 0.538 |
| 55 | 6.53 | 0.0120 | 0.0455 | 0.0952 | 0.0005 | 3.46 |
| 56 | 6.57 | 0.0118 | 0.0418 | 0.0862 | 0.0133 | 2.89 |
| 57 | 6.62 | 0.0113 | 0.0412 | 0.0860 | 0.0313 | 2.19 |
| 58 | 6.70 | 0.0127 | 0.0433 | 0.0890 | 0.0282 | 2.23 |
| 59 | 6.80 | 0.0096 | 0.0272 | 0.0542 | 0.0026 | 5.34 |
| 60 | 6.91 | 0.0142 | 0.0386 | 0.0767 | 0.0057 | 3.59 |
| 61 | 7.03 | 0.0210 | 0.0676 | 0.1385 | 0.0867 | 1.03 |
| 62 | 7.08 | 0.0257 | 0.0848 | 0.1733 | 0.0854 | 0.935 |
| 63 | 7.09 | 0.0119 | 0.0328 | 0.0652 | 0.0419 | 2.13 |
| 64 | 7.14 | 0.0116 | 0.0333 | 0.0665 | 0.0344 | 2.35 |
| 65 | 7.62 | 0.0132 | 0.0398 | 0.0808 | 0.0376 | 2.05 |
| 66 | 7.81 | 0.0106 | 0.0308 | 0.0617 | 0.0428 | 2.16 |
| 67 | 10.51 | 0.0323 | 0.0989 | 0.2005 | 0.2367 | 0.474 |
| 68 | 10.65 | 0.0522 | 0.1338 | 0.2642 | 0.0000 | 1.19 |
| 69 | 11.99 | 0.0151 | 0.0509 | 0.1037 | 0.0278 | 2.02 |
| 70 | 12.07 | 0.0168 | 0.0613 | 0.1262 | 0.0195 | 1.97 |
| 71 | 12.09 | 0.0487 | 0.1259 | 0.2486 | 0.0219 | 1.08 |
| 72 | 12.38 | 0.0243 | 0.0648 | 0.1285 | 0.0348 | 1.60 |
| 73 | 12.43 | 0.0397 | 0.0971 | 0.1902 | 0.0166 | 1.40 |
| 74 | 12.46 | 0.0242 | 0.0660 | 0.1313 | 0.0585 | 1.28 |
| 75 | 12.49 | 0.0293 | 0.0853 | 0.1709 | 0.0306 | 1.37 |
| 76 | 12.92 | 0.0890 | 0.2533 | 0.5040 | 0.0152 | 0.593 |
| 77 | 13.15 | 0.0780 | 0.2137 | 0.4238 | 0.0168 | 0.690 |
| 78 | 13.34 | 0.0255 | 0.0717 | 0.1425 | 0.0072 | 2.02 |
| 79 | 13.45 | 0.0618 | 0.1728 | 0.3430 | 0.0670 | 0.664 |
| 80 | 13.94 | 0.0892 | 0.2335 | 0.4589 | 0.0382 | 0.586 |
| 81 | 14.01 | 0.0450 | 0.1077 | 0.2086 | 0.1055 | 0.747 |
| 82 | 14.25 | 0.0538 | 0.1241 | 0.2396 | 0.0007 | 1.27 |
| 83 | 14.33 | 0.0551 | 0.1354 | 0.2635 | 0.0749 | 0.757 |
| 84 | 14.57 | 0.0487 | 0.1204 | 0.2344 | 0.0032 | 1.29 |

Over the whole mesh at 300 K, with the branches numbered by frequency and the means weighted by heat capacity:

| Branch | Mean THz | Heat capacity (kJ/(m³ K)) | Mean speed (km/s) | Mean width (THz) | Particle conductivity (mW/(m K)) |
| --- | --- | --- | --- | --- | --- |
| 1 | 0.62 | 16.9 | 1.406 | 0.0856 | 185.8 |
| 2 | 0.75 | 18.4 | 0.987 | 0.0433 | 122.6 |
| 3 | 0.84 | 18.4 | 0.667 | 0.0446 | 34.9 |
| 4 | 0.93 | 18.5 | 0.709 | 0.0399 | 29.9 |
| 5 | 1.01 | 18.5 | 0.607 | 0.0368 | 14.9 |
| 6 | 1.08 | 18.5 | 0.583 | 0.0409 | 12.5 |
| 7 | 1.15 | 18.5 | 0.585 | 0.0413 | 12.6 |
| 8 | 1.21 | 18.5 | 0.605 | 0.0420 | 15.9 |
| 9 | 1.28 | 18.5 | 0.544 | 0.0419 | 11.3 |
| 10 | 1.34 | 18.5 | 0.537 | 0.0400 | 12.6 |
| 11 | 1.41 | 18.5 | 0.506 | 0.0438 | 10.5 |
| 12 | 1.47 | 18.5 | 0.411 | 0.0496 | 4.7 |
| 13 | 1.52 | 18.4 | 0.417 | 0.0511 | 5.3 |
| 14 | 1.59 | 18.4 | 0.400 | 0.0444 | 5.5 |
| 15 | 1.66 | 18.4 | 0.362 | 0.0507 | 3.2 |
| 16 | 1.73 | 18.4 | 0.362 | 0.0513 | 3.4 |
| 17 | 1.79 | 18.4 | 0.303 | 0.0524 | 2.4 |
| 18 | 1.85 | 18.4 | 0.340 | 0.0475 | 3.3 |
| 19 | 1.94 | 18.4 | 0.314 | 0.0625 | 1.9 |
| 20 | 2.02 | 18.4 | 0.274 | 0.0608 | 1.8 |
| 21 | 2.10 | 18.4 | 0.299 | 0.0524 | 2.1 |
| 22 | 2.18 | 18.4 | 0.339 | 0.0491 | 3.3 |
| 23 | 2.25 | 18.3 | 0.248 | 0.0442 | 1.8 |
| 24 | 2.33 | 18.3 | 0.241 | 0.0527 | 1.7 |
| 25 | 2.41 | 18.3 | 0.227 | 0.0670 | 1.0 |
| 26 | 2.47 | 18.3 | 0.274 | 0.0533 | 1.7 |
| 27 | 2.57 | 18.3 | 0.304 | 0.1065 | 1.2 |
| 28 | 2.68 | 18.3 | 0.295 | 0.1255 | 1.0 |
| 29 | 2.79 | 18.2 | 0.223 | 0.0984 | 0.6 |
| 30 | 2.85 | 18.2 | 0.194 | 0.1033 | 0.4 |
| 31 | 2.94 | 18.2 | 0.319 | 0.0847 | 2.0 |
| 32 | 3.01 | 18.2 | 0.267 | 0.0693 | 1.2 |
| 33 | 3.12 | 18.2 | 0.336 | 0.0827 | 1.8 |
| 34 | 3.19 | 18.1 | 0.249 | 0.0669 | 1.4 |
| 35 | 3.30 | 18.1 | 0.233 | 0.1044 | 1.0 |
| 36 | 3.38 | 18.1 | 0.235 | 0.1113 | 0.6 |
| 37 | 3.51 | 18.1 | 0.215 | 0.2591 | 0.2 |
| 38 | 3.64 | 18.0 | 0.298 | 0.1704 | 0.8 |
| 39 | 3.80 | 18.0 | 0.285 | 0.1082 | 0.9 |
| 40 | 3.89 | 18.0 | 0.252 | 0.0830 | 1.0 |
| 41 | 3.95 | 17.9 | 0.278 | 0.0815 | 1.2 |
| 42 | 4.03 | 17.9 | 0.230 | 0.1171 | 0.5 |
| 43 | 4.08 | 17.9 | 0.192 | 0.0977 | 0.5 |
| 44 | 4.12 | 17.9 | 0.185 | 0.0966 | 0.4 |
| 45 | 4.19 | 17.9 | 0.237 | 0.1595 | 0.5 |
| 46 | 4.29 | 17.8 | 0.212 | 0.2240 | 0.2 |
| 47 | 4.94 | 17.6 | 0.251 | 0.1390 | 0.5 |
| 48 | 5.05 | 17.6 | 0.237 | 0.1163 | 0.5 |
| 49 | 5.52 | 17.4 | 0.286 | 0.1242 | 0.8 |
| 50 | 5.61 | 17.3 | 0.225 | 0.1633 | 0.6 |
| 51 | 5.84 | 17.2 | 0.190 | 0.0972 | 0.4 |
| 52 | 5.90 | 17.2 | 0.178 | 0.1122 | 0.3 |
| 53 | 6.04 | 17.2 | 0.394 | 0.1276 | 1.3 |
| 54 | 6.17 | 17.1 | 0.470 | 0.2359 | 1.1 |
| 55 | 6.42 | 17.0 | 0.219 | 0.0808 | 0.7 |
| 56 | 6.50 | 17.0 | 0.190 | 0.0808 | 0.5 |
| 57 | 6.62 | 16.9 | 0.124 | 0.1044 | 0.2 |
| 58 | 6.70 | 16.9 | 0.128 | 0.1501 | 0.1 |
| 59 | 6.92 | 16.8 | 0.230 | 0.0748 | 1.0 |
| 60 | 7.01 | 16.7 | 0.160 | 0.1353 | 0.4 |
| 61 | 7.05 | 16.7 | 0.134 | 0.1741 | 0.2 |
| 62 | 7.10 | 16.7 | 0.131 | 0.1771 | 0.2 |
| 63 | 7.27 | 16.6 | 0.319 | 0.0542 | 2.2 |
| 64 | 7.38 | 16.5 | 0.332 | 0.0578 | 2.9 |
| 65 | 7.57 | 16.4 | 0.199 | 0.1205 | 0.5 |
| 66 | 7.76 | 16.3 | 0.221 | 0.2040 | 0.7 |
| 67 | 10.50 | 14.7 | 0.059 | 0.7672 | 0.0 |
| 68 | 10.62 | 14.7 | 0.068 | 0.6380 | 0.0 |
| 69 | 11.91 | 13.8 | 0.385 | 0.1372 | 1.2 |
| 70 | 12.08 | 13.7 | 0.516 | 0.1377 | 1.9 |
| 71 | 12.26 | 13.6 | 0.415 | 0.1397 | 1.3 |
| 72 | 12.37 | 13.5 | 0.289 | 0.1525 | 0.6 |
| 73 | 12.46 | 13.4 | 0.207 | 0.1684 | 0.3 |
| 74 | 12.55 | 13.4 | 0.249 | 0.1895 | 0.5 |
| 75 | 12.79 | 13.2 | 0.521 | 0.1239 | 2.3 |
| 76 | 12.98 | 13.1 | 0.586 | 0.1537 | 2.1 |
| 77 | 13.20 | 13.0 | 0.307 | 0.2175 | 0.4 |
| 78 | 13.42 | 12.8 | 0.422 | 0.1919 | 0.8 |
| 79 | 13.75 | 12.6 | 0.437 | 0.1963 | 1.2 |
| 80 | 13.98 | 12.4 | 0.251 | 0.2306 | 0.3 |
| 81 | 14.08 | 12.3 | 0.351 | 0.2322 | 0.6 |
| 82 | 14.35 | 12.2 | 0.273 | 0.2267 | 0.4 |
| 83 | 14.49 | 12.1 | 0.277 | 0.2231 | 0.4 |
| 84 | 15.18 | 11.6 | 2.583 | 0.1781 | 49.9 |

The heat capacity comes to 1.41 MJ/(m³ K), and the last column to 0.603 W/(m K). The mean mode moves at 0.36 km/s and has a width of 0.12 THz, against a mean spacing between branches of 16.89/84 = 0.20 THz. Weighted by the particle conductivity, the median speed is 2.80 km/s, the median lifetime 7.6 ps and the median mean free path 17 nm.

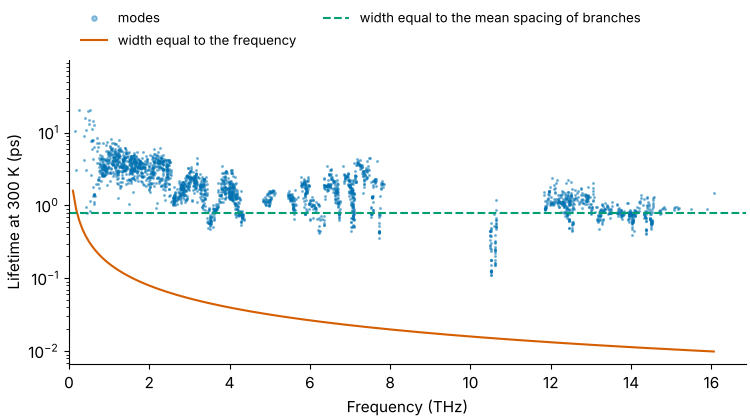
The lifetimes at 300 K of 2,500 modes of S58, picked at random from the mesh's distinct wave vectors. Modes below the dashed line overlap their neighbours, as do some above it where branches crowd. Below the solid line a mode would hardly oscillate, and none of those drawn lies there.

### The conductivity

Conductivities are in W/(m K). x, y and z are the Cartesian axes in which the conventional cell's unit vectors are a = (1.000, 0.001, 0.004), b = (0.496, 0.868, −0.002), c = (0.116, −0.066, 0.991).

| T (K) | xx | yy | zz | yz | xz | xy | Mean as particles | Mean between branches | Mean in total | Width ÷ frequency, capped at 100%, mean by heat capacity |
| --- | --- | --- | --- | --- | --- | --- | --- | --- | --- | --- |
| 50 | 2.903 | 2.908 | 4.238 | 0.246 | 0.712 | 0.460 | 3.318 | 0.031 | 3.350 | 0.5% |
| 100 | 1.528 | 1.504 | 2.039 | 0.106 | 0.349 | 0.217 | 1.617 | 0.073 | 1.690 | 1.0% |
| 150 | 1.129 | 1.101 | 1.402 | 0.063 | 0.243 | 0.143 | 1.104 | 0.106 | 1.211 | 1.4% |
| 200 | 0.948 | 0.918 | 1.103 | 0.042 | 0.194 | 0.106 | 0.857 | 0.132 | 0.990 | 1.7% |
| 300 | 0.765 | 0.737 | 0.816 | 0.020 | 0.147 | 0.071 | 0.603 | 0.169 | 0.772 | 2.5% |
| 400 | 0.665 | 0.641 | 0.675 | 0.009 | 0.124 | 0.054 | 0.467 | 0.194 | 0.660 | 3.3% |
| 500 | 0.602 | 0.581 | 0.592 | 0.003 | 0.111 | 0.045 | 0.380 | 0.212 | 0.592 | 4.1% |
| 600 | 0.558 | 0.540 | 0.538 | −0.002 | 0.102 | 0.038 | 0.320 | 0.225 | 0.546 | 4.8% |
| 750 | 0.515 | 0.500 | 0.486 | −0.007 | 0.093 | 0.032 | 0.259 | 0.241 | 0.500 | 6.0% |
| 900 | 0.486 | 0.474 | 0.453 | −0.010 | 0.087 | 0.029 | 0.217 | 0.254 | 0.471 | 7.2% |

At 300 K the principal values are 0.624, 0.736 and 0.957, and the terms between branches give 22% of the mean. From 300 to 600 K the mean goes as T to the power −0.50, where particles with a classical heat capacity would give −1. The value at 50 K hangs on few modes, and is the least sure.

With the heat capacity C, the mean conductivity gives the diffusivity κ/C, which sets how fast a change of temperature spreads, and the effusivity √(κC), which sets how much heat a surface takes up.

| T (K) | κ (W/(m K)) | C (MJ/(m³ K)) | Diffusivity (mm²/s) | Effusivity (W √s/(m² K)) |
| --- | --- | --- | --- | --- |
| 100 | 1.69 | 0.956 | 1.77 | 1270 |
| 300 | 0.772 | 1.41 | 0.546 | 1040 |
| 600 | 0.546 | 1.52 | 0.360 | 910 |

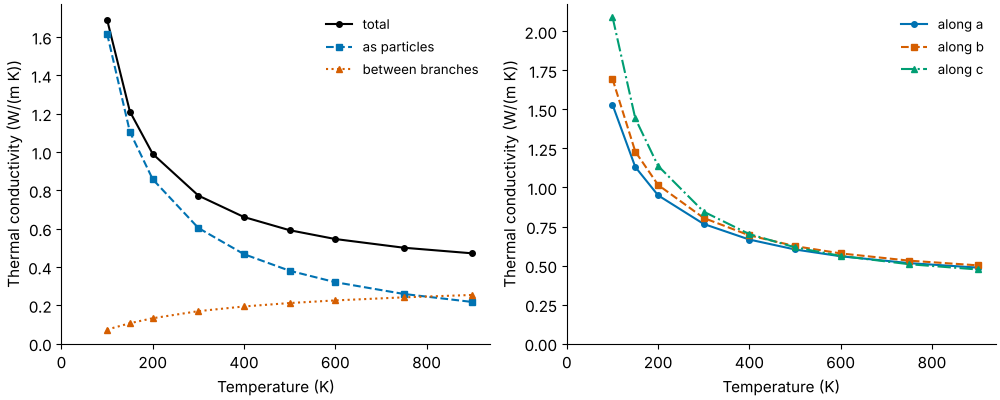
The lattice's thermal conductivity of S58, from the first run (on a mesh, with Lorentzian lines), as the mean over directions with its two parts (left), and in total along the conventional cell's axes (right).

### Which phonons carry it

| Frequency (THz) | Particle conductivity at 300 K (mW/(m K)) |
| --- | --- |
| 0.00 to 0.84 | 364.4 |
| 0.84 to 1.67 | 117.4 |
| 1.67 to 2.51 | 25.0 |
| 2.51 to 3.35 | 10.4 |
| 3.35 to 4.19 | 6.2 |
| 4.19 to 5.02 | 1.2 |
| 5.02 to 5.86 | 2.0 |
| 5.86 to 6.70 | 4.3 |
| 6.70 to 7.54 | 7.1 |
| 7.54 to 8.37 | 1.2 |
| 8.37 to 9.21 | 0.0 |
| 9.21 to 10.05 | 0.0 |
| 10.05 to 10.88 | 0.0 |
| 10.88 to 11.72 | 0.0 |
| 11.72 to 12.56 | 5.5 |
| 12.56 to 13.40 | 5.4 |
| 13.40 to 14.23 | 2.5 |
| 14.23 to 15.07 | 4.9 |
| 15.07 to 15.91 | 18.9 |
| 15.91 to 16.74 | 26.9 |

| Mean free path up to (nm) | Share of the particle conductivity |
| --- | --- |
| 0.24 | 0.4% |
| 0.48 | 2.2% |
| 0.96 | 6.4% |
| 1.9 | 13.8% |
| 3.9 | 24.8% |
| 7.7 | 37.5% |
| 15 | 48.3% |
| 31 | 60.2% |
| 62 | 74.9% |

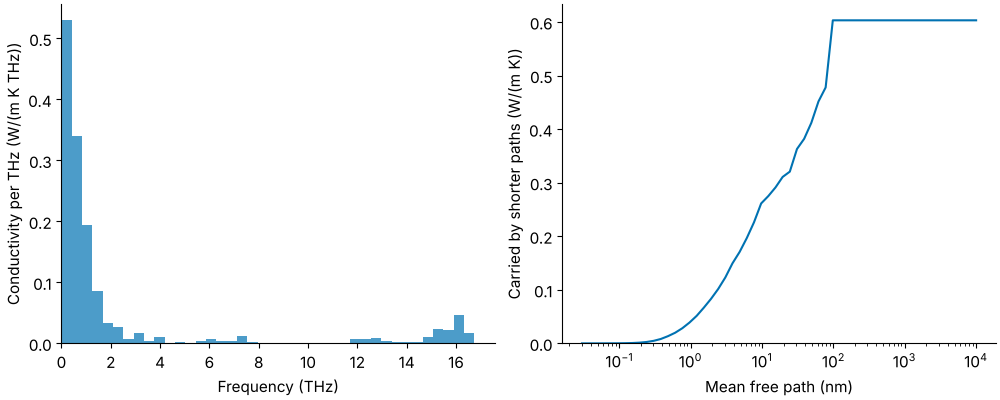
Which phonons of S58 carry the particle part of the conductivity at 300 K, by frequency (left) and accumulated over mean free path (right). Half of it comes from under 0.6 THz, and half from paths shorter than 17 nm.

Walls a distance L apart add a rate of about v/L to each mode. This is the mean conductivity with them, taking the terms between branches as unchanged, beside that of an isotopically pure crystal.

| T (K) | Large crystal | L = 10 nm | L = 30 nm | L = 100 nm | L = 1,000 nm | No isotopes |
| --- | --- | --- | --- | --- | --- | --- |
| 100 | 1.69 | 0.451 | 0.693 | 1.02 | 1.53 | 1.73 |
| 300 | 0.772 | 0.431 | 0.538 | 0.648 | 0.754 | 0.790 |
| 600 | 0.546 | 0.405 | 0.461 | 0.507 | 0.541 | 0.552 |

### Convergence

At 300 K, as means over directions in W/(m K):

| Run | Wave vectors | Range of the constants (Å) | As particles | Between branches | Total |
| --- | --- | --- | --- | --- | --- |
| Main | 216 | 6.54 | 0.603 | 0.169 | 0.772 |
| Coarser mesh | 72 | 6.54 | 0.629 | 0.172 | 0.801 |
| Coarser mesh and shorter range | 72 | 5.35 | 0.983 | 0.163 | 1.146 |

The bar below also uses the test against r²SCAN+rVV10 that was made for the thermal expansion, in which the potential's harmonic forces were 1.01 times DFT's, and its anharmonic ones 1.01 times.

The runs' differences give an error bar on the mean at 300 K. Where the finer mesh gives more, what a mesh misses is taken to go as its spacing. The particle part goes as the harmonic constants to the power 3.5, over the square of the cubic ones, and the coherence roughly as the root of the harmonic ones. Scaling each set to match DFT's forces gives the last two rows.

| Source | Arithmetic | Change (W/(m K)) |
| --- | --- | --- |
| Mesh | 0.801 − 0.772 | 0.029 |
| Range of the constants | 1.146 − 0.801 | 0.345 |
| The potential against DFT, in the particle part | 0.603 × (1.01²/1.01^3.5 − 1) | −0.009 |
| The potential against DFT, in the coherence | 0.169 × (1/√1.01 − 1) | −0.001 |

The root of the sum of their squares is 0.346 W/(m K).

A finite mesh misses the longest sound waves, and relaxation times treat collisions that keep the crystal momentum as if they resisted the flow. Both tend to make the value too low, and leaving out four-phonon scattering and defects makes it too high.

## The polymorph's values

At 300 K the mean is 0.8 ± 0.3 W/(m K). That bar is the mean's alone, and covers the mesh and the range of the third-order constants, and the potential's difference from DFT. It doesn't cover the harmonic supercell's size, four-phonon scattering, the shift of frequencies with temperature or defects, which may matter more.

At 300 K S58 conducts 0.766, 0.805 and 0.845 W/(m K) along its conventional axes a, b and c. Half of its particle part comes from mean free paths under 17 nm, and grains of 30 nm would bring the mean down to 0.538 W/(m K).

The formula for the coherence counts beating within one layer, chain or molecular unit as flow, even where no force joins that unit to the next. So it can overstate the conductivity across weak bonds, and with it the mean, which the bar doesn't cover. In S58 a shorter range for the third-order constants changes the value by 43%, so it isn't converged in that range. With the force constants interpolated between the supercell's own wave vectors, S58 has imaginary modes down to 0.56i THz, which are left out of any sum that meets them. At q = (−1/8, −1/8, 1/8) in the conventional cell's reciprocal axes, interpolation gives 0.56i THz, and a supercell that holds that wave vector gives 0.34 THz. So that mode is an artefact of the interpolation. False softness tends to overstate the atoms' thermal motion, and makes other values that hang on the lowest modes less sure. For Hg in S58 44% of the rms force isn't harmonic at 300 K, so that element's motion is rough from there. No separate long-range electric term is added to the phonons, so the splitting of longitudinal from transverse optical modes is missing at Γ and rough near it. The values are for a perfect crystal, and assume that the phase survives at each temperature.


